# Thermoelectric transport: PtPb3Cl10, polymorph S6

The bands are VASP's, in r²SCAN, with a Hubbard U where the polymorph has one.

The nominal charges in PtPb3Cl10 are Pt +4, Pb +2 and Cl -1.

## Thermoelectric transport in PtPb3Cl10 (S6)

The values are those of state S6, which stands for the polymorph. The bands, and any rates of scattering, are those of the calculation of the carriers.

### From the bands alone

The Seebeck coefficient S is the mean entropy that a carrier takes with it, over its charge. It depends on how the time between collisions changes with energy, and not on its size, so with few carriers, all of one kind, the bands nearly settle it. Rigid bands are filled to each doping. Two simple models show how much it hangs on the scattering: one time for all carriers, and a rate in proportion to the density of states, as sound waves give. σ/τ is the conductivity for each second of that one time. A mean S is tr(σS)/tr σ, in which each direction counts by its conductivity, so off-diagonal terms can put it outside the three entries shown. The second model's rate can turn the sign of S, which is that model's doing and no prediction. Where heat excites about as many carriers as the doping gives, electrons and holes cancel in S, which then hangs on the gap and on the ratio of their times.

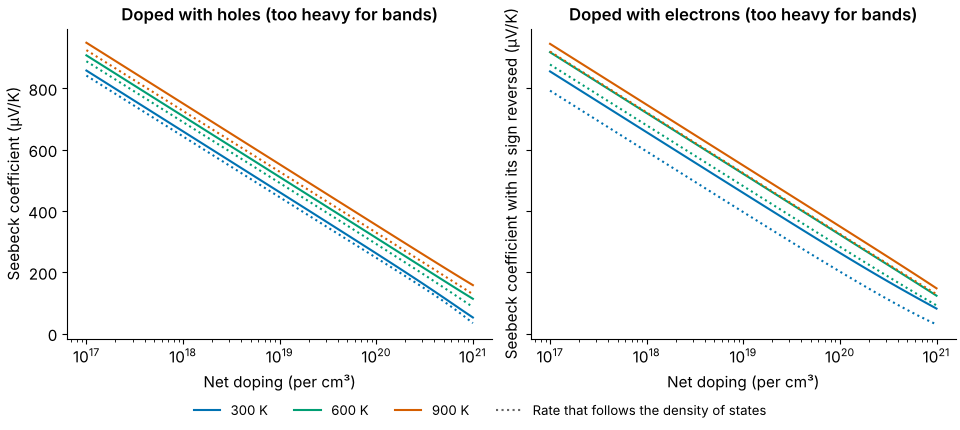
The Seebeck coefficient of PtPb3Cl10 (S6) from its bands alone, for grains side by side. Solid lines give every carrier the same time between collisions, and dotted ones a rate of scattering in proportion to the density of states. Where the carriers are too heavy for bands, the values are only formal.

With holes, which are too heavy for band transport, so that these are formal values, BoltzTraP2's sums give the following, with S in μV/K:

| T (K) | Net doping per cm³ | Fermi level into the band (eV) | S xx | S yy | S zz | Mean S | Mean S in the second model | σ/τ (S/(m s)) |
| --- | --- | --- | --- | --- | --- | --- | --- | --- |
| 300 | 10¹⁷ | −0.211 | +886 | +870 | +849 | +858 | +841 | 8.22×10¹⁴ |
| 300 | 3×10¹⁷ | −0.183 | +791 | +776 | +754 | +763 | +747 | 2.46×10¹⁵ |
| 300 | 10¹⁸ | −0.152 | +688 | +673 | +650 | +659 | +643 | 8.21×10¹⁵ |
| 300 | 3×10¹⁸ | −0.123 | +593 | +578 | +556 | +565 | +548 | 2.46×10¹⁶ |
| 300 | 10¹⁹ | −0.092 | +490 | +475 | +452 | +461 | +445 | 8.19×10¹⁶ |
| 300 | 3×10¹⁹ | −0.063 | +395 | +382 | +358 | +366 | +350 | 2.44×10¹⁷ |
| 300 | 10²⁰ | −0.030 | +294 | +282 | +256 | +261 | +247 | 7.95×10¹⁷ |
| 300 | 3×10²⁰ | +0.004 | +205 | +203 | +167 | +164 | +152 | 2.22×10¹⁸ |
| 300 | 10²¹ | +0.057 | +122 | +164 | +77 | +52 | +34 | 5.33×10¹⁸ |
| 600 | 10¹⁷ | −0.473 | +954 | +1010 | +921 | +907 | +888 | 4.61×10¹⁴ |
| 600 | 3×10¹⁷ | −0.416 | +859 | +916 | +827 | +813 | +793 | 1.38×10¹⁵ |
| 600 | 10¹⁸ | −0.354 | +756 | +812 | +723 | +709 | +690 | 4.60×10¹⁵ |
| 600 | 3×10¹⁸ | −0.297 | +661 | +718 | +628 | +614 | +595 | 1.38×10¹⁶ |
| 600 | 10¹⁹ | −0.234 | +557 | +614 | +524 | +511 | +491 | 4.59×10¹⁶ |
| 600 | 3×10¹⁹ | −0.177 | +463 | +520 | +430 | +416 | +396 | 1.37×10¹⁷ |
| 600 | 10²⁰ | −0.113 | +359 | +418 | +326 | +312 | +292 | 4.46×10¹⁷ |
| 600 | 3×10²⁰ | −0.053 | +264 | +327 | +231 | +217 | +196 | 1.25×10¹⁸ |
| 600 | 10²¹ | +0.024 | +158 | +233 | +126 | +113 | +86 | 3.30×10¹⁸ |
| 900 | 10¹⁷ | −0.756 | +983 | +1047 | +957 | +949 | +925 | 2.87×10¹⁴ |
| 900 | 3×10¹⁷ | −0.671 | +889 | +952 | +862 | +854 | +830 | 8.61×10¹⁴ |
| 900 | 10¹⁸ | −0.577 | +785 | +848 | +758 | +750 | +726 | 2.87×10¹⁵ |
| 900 | 3×10¹⁸ | −0.492 | +690 | +754 | +664 | +656 | +631 | 8.61×10¹⁵ |
| 900 | 10¹⁹ | −0.399 | +587 | +650 | +560 | +552 | +528 | 2.86×10¹⁶ |
| 900 | 3×10¹⁹ | −0.313 | +492 | +556 | +465 | +457 | +433 | 8.55×10¹⁶ |
| 900 | 10²⁰ | −0.218 | +388 | +452 | +361 | +354 | +329 | 2.80×10¹⁷ |
| 900 | 3×10²⁰ | −0.130 | +293 | +358 | +266 | +259 | +234 | 8.02×10¹⁷ |
| 900 | 10²¹ | −0.025 | +187 | +254 | +162 | +158 | +128 | 2.27×10¹⁸ |

With four different tenths of the k-points left out of the fit, the mean S at 300 K and 10¹⁹ holes per cm³ is +460.2, +459.6, +460.4 and +460.9.

With electrons, which are too heavy for band transport, so that these are formal values, BoltzTraP2's sums give the following, with S in μV/K:

| T (K) | Net doping per cm³ | Fermi level into the band (eV) | S xx | S yy | S zz | Mean S | Mean S in the second model | σ/τ (S/(m s)) |
| --- | --- | --- | --- | --- | --- | --- | --- | --- |
| 300 | 10¹⁷ | −0.201 | −865 | −853 | −846 | −855 | −792 | 7.52×10¹⁴ |
| 300 | 3×10¹⁷ | −0.172 | −770 | −758 | −751 | −760 | −698 | 2.26×10¹⁵ |
| 300 | 10¹⁸ | −0.141 | −667 | −654 | −648 | −657 | −594 | 7.52×10¹⁵ |
| 300 | 3×10¹⁸ | −0.113 | −572 | −560 | −553 | −562 | −499 | 2.25×10¹⁶ |
| 300 | 10¹⁹ | −0.081 | −469 | −456 | −449 | −459 | −396 | 7.49×10¹⁶ |
| 300 | 3×10¹⁹ | −0.052 | −375 | −362 | −355 | −365 | −302 | 2.22×10¹⁷ |
| 300 | 10²⁰ | −0.019 | −274 | −260 | −253 | −263 | −202 | 7.17×10¹⁷ |
| 300 | 3×10²⁰ | +0.015 | −185 | −170 | −163 | −174 | −115 | 1.96×10¹⁸ |
| 300 | 10²¹ | +0.062 | −89 | −81 | −69 | −81 | −30 | 4.87×10¹⁸ |
| 600 | 10¹⁷ | −0.466 | −922 | −915 | −917 | −918 | −878 | 4.03×10¹⁴ |
| 600 | 3×10¹⁷ | −0.409 | −827 | −820 | −822 | −823 | −783 | 1.21×10¹⁵ |
| 600 | 10¹⁸ | −0.347 | −724 | −716 | −718 | −719 | −679 | 4.03×10¹⁵ |
| 600 | 3×10¹⁸ | −0.290 | −629 | −622 | −624 | −625 | −584 | 1.21×10¹⁶ |
| 600 | 10¹⁹ | −0.228 | −525 | −518 | −520 | −521 | −481 | 4.02×10¹⁶ |
| 600 | 3×10¹⁹ | −0.171 | −430 | −423 | −425 | −426 | −386 | 1.20×10¹⁷ |
| 600 | 10²⁰ | −0.107 | −326 | −319 | −322 | −322 | −283 | 3.91×10¹⁷ |
| 600 | 3×10²⁰ | −0.047 | −231 | −225 | −228 | −228 | −190 | 1.11×10¹⁸ |
| 600 | 10²¹ | +0.028 | −125 | −120 | −128 | −123 | −92 | 3.02×10¹⁸ |
| 900 | 10¹⁷ | −0.747 | −947 | −939 | −951 | −945 | −920 | 2.63×10¹⁴ |
| 900 | 3×10¹⁷ | −0.662 | −853 | −844 | −857 | −850 | −825 | 7.88×10¹⁴ |
| 900 | 10¹⁸ | −0.569 | −749 | −741 | −753 | −747 | −721 | 2.63×10¹⁵ |
| 900 | 3×10¹⁸ | −0.483 | −654 | −646 | −658 | −652 | −627 | 7.88×10¹⁵ |
| 900 | 10¹⁹ | −0.390 | −550 | −542 | −555 | −548 | −523 | 2.62×10¹⁶ |
| 900 | 3×10¹⁹ | −0.304 | −456 | −447 | −460 | −453 | −428 | 7.83×10¹⁶ |
| 900 | 10²⁰ | −0.210 | −351 | −343 | −356 | −349 | −325 | 2.57×10¹⁷ |
| 900 | 3×10²⁰ | −0.121 | −256 | −248 | −262 | −254 | −231 | 7.38×10¹⁷ |
| 900 | 10²¹ | −0.016 | −149 | −139 | −158 | −147 | −128 | 2.11×10¹⁸ |

With four different tenths of the k-points left out of the fit, the mean S at 300 K and 10¹⁹ electrons per cm³ is −458.2, −459.5, −458.2 and −458.4.

### Limits

The error bar on a Seebeck coefficient from the bands alone is its largest change when a tenth of the k-points is left out of the fit. That covers the sampling alone, and not the functional or the model. Two of the electrons' bands meet within 0.1 eV of the edge. The series rounds such a crossing, which can move the mass by more than its error bar. Spin–orbit coupling is left out of S6, though heavy elements make up much of a band edge in the run that relaxed the cell, so that side's mass is uncertain. No power factor is given for holes. The holes' conductivity mass is over 3 electron masses, so they would go only about an atomic spacing between collisions, and band transport doesn't describe them. No power factor is given for electrons. The electrons' conductivity mass is over 3 electron masses, so they would go only about an atomic spacing between collisions, and band transport doesn't describe them. The holes are so heavy that they may hop, and the Seebeck coefficient of a band then doesn't apply. The electrons are so heavy that they may hop, and the Seebeck coefficient of a band then doesn't apply. The bands are taken as rigid, and as they are at 0 K. Whether the crystal can be doped so far, or survives these temperatures, isn't decided here.
